# The electronic structure of K2Ti3Al4SN8, state by state (part 2 of 2)

The nominal charges in K2Ti3Al4SN8 are K +1, Ti +4, Al +3, S -2 and N -3. A search with a learned interatomic potential found its low states, of which a few were chosen to stand for the rest. The states were relaxed in DFT (VASP 6.6.1, r²SCAN+rVV10, PAW, a cutoff of 600 eV, no spin-orbit coupling and no U), keeping their symmetry. They were picked by the potential's energies, as the lowest states of the close polymorphs and of some unlike ones, with samples of the orderings, so some low states are left out. The relaxations used a coarser k-mesh than the final energies and bands. A structure is given by its space group, its conventional cell in Å and degrees, and one atom of each site, with its Wyckoff position and fractional coordinates. Wave vectors and meshes refer to the primitive cell that was calculated, which isn't always the one printed. An atom's neighbours are those within 1.2 times the distance of its nearest, with each distance scaled by the two atoms' covalent radii, and any within the sum of those radii.

F2-4, an ordering of polymorph F2, has 36 atoms in the cell that was calculated.
Its relaxation, from the learned potential's structure, with the volume in Å³/atom, the pressure in GPa, the largest force in eV/Å and the energy in meV/atom above the last step's:
13.628 +0.07 0.198 -0.20
13.658 -0.04 0.052 -0.33
13.648 -0.01 0.020 -0.36
13.648 -0.05 0.093 +0.14
13.647 +0.04 0.034 0.00
Relaxed:
Pm; a 5.281, b 3.123, c 29.817, α 90.0, β 92.6, γ 90.0
K 1a 0.674 0.000 0.880
K 1a 0.647 0.000 0.611
K 1a 0.195 0.000 0.976
K 1a 0.176 0.000 0.713
Ti 1a 0.883 0.000 0.074
Ti 1a 0.548 0.000 0.164
Ti 1b 0.824 0.500 0.513
Ti 1b 0.387 0.500 0.076
Ti 1b 0.047 0.500 0.163
Ti 1a 0.188 0.000 0.819
Al 1a 0.921 0.000 0.259
Al 1b 0.776 0.500 0.343
Al 1a 0.967 0.000 0.427
Al 1b 0.692 0.500 0.774
Al 1b 0.421 0.500 0.259
Al 1a 0.277 0.000 0.343
Al 1b 0.460 0.500 0.427
Al 1a 0.325 0.000 0.513
S 1b 0.671 0.500 0.696
S 1b 0.167 0.500 0.886
N 1a 0.537 0.000 0.047
N 1b 0.720 0.500 0.122
N 1a 0.902 0.000 0.196
N 1b 0.763 0.500 0.280
N 1a 0.946 0.000 0.364
N 1b 0.805 0.500 0.447
N 1a 0.995 0.000 0.533
N 1a 0.863 0.000 0.793
N 1b 0.041 0.500 0.047
N 1a 0.218 0.000 0.122
N 1b 0.403 0.500 0.196
N 1a 0.263 0.000 0.280
N 1b 0.445 0.500 0.364
N 1a 0.305 0.000 0.448
N 1b 0.493 0.500 0.532
N 1b 0.363 0.500 0.795
K has 5 or 7 S/N at 2.72–3.12 Å; Ti has 4 to 6 S/N at 1.86–2.55 Å; Al has 4 S/N at 1.87–2.32 Å.
By those neighbours, the K polyhedra share corners, edges and faces with one another and form sheets; the Ti polyhedra share corners and edges with one another and form chains and sheets; the Al polyhedra share corners with one another and form chains and sheets. All the bonds between cations and anions together form a three-dimensional network.

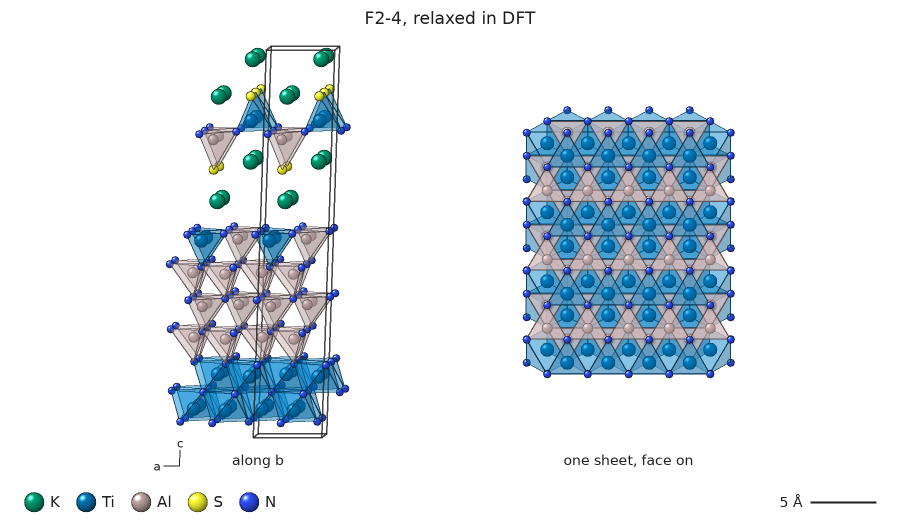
F2-4, relaxed in DFT, seen along b (left) and as one sheet, face on (right), with its conventional cell outlined. Polyhedra are drawn round Ti and Al, and the bonds of K are left out.

Volume 13.65 Å³/atom. Energy +1.7 meV/atom above DFT's lowest, where the learned potential had +2.0 above its own lowest of these.
On the final k-mesh, 11×6×1, the largest force is 0.035 eV/Å.
It is a metal, with 0.094 states per eV and atom at the Fermi level, whose weight in the atoms' spheres is 70% Ti d, 14% N p and 9% S p.
The relaxation and the bands in r²SCAN+rVV10 took 25015 s on 16 CPU cores (AMD EPYC).
The density of states per eV and atom, smeared by 0.1 eV, against the energy in eV from the Fermi level. An orbital's share counts only what lies in the atoms' spheres. Energies with no states are left out. Columns: total, N p, K d, Ti d.
-8.0: 0.17 0.06 0.00 0.00
-7.8: 0.21 0.07 0.00 0.00
-7.6: 0.24 0.09 0.00 0.00
-7.4: 0.23 0.08 0.00 0.00
-7.2: 0.27 0.10 0.00 0.01
-7.0: 0.26 0.09 0.00 0.01
-6.8: 0.31 0.11 0.00 0.02
-6.6: 0.26 0.10 0.00 0.01
-6.4: 0.24 0.09 0.00 0.01
-6.2: 0.34 0.12 0.00 0.02
-6.0: 0.46 0.18 0.00 0.04
-5.8: 0.42 0.17 0.00 0.04
-5.6: 0.34 0.14 0.00 0.03
-5.4: 0.47 0.19 0.00 0.04
-5.2: 0.60 0.24 0.00 0.06
-5.0: 0.56 0.22 0.00 0.07
-4.8: 0.69 0.29 0.00 0.09
-4.6: 0.83 0.34 0.00 0.10
-4.4: 0.77 0.32 0.00 0.08
-4.2: 0.72 0.32 0.00 0.07
-4.0: 0.68 0.31 0.00 0.06
-3.8: 0.85 0.38 0.00 0.08
-3.6: 0.86 0.40 0.00 0.07
-3.4: 0.87 0.40 0.00 0.06
-3.2: 0.61 0.27 0.00 0.04
-3.0: 0.52 0.22 0.00 0.04
-2.8: 0.49 0.19 0.00 0.04
-2.6: 0.47 0.18 0.01 0.04
-2.4: 0.30 0.10 0.00 0.02
-2.2: 0.13 0.05 0.00 0.01
-2.0: 0.19 0.08 0.00 0.01
-1.8: 0.18 0.08 0.00 0.01
-1.6: 0.04 0.02 0.00 0.00
-1.4: 0.03 0.00 0.00 0.00
-1.2: 0.07 0.00 0.00 0.00
-1.0: 0.01 0.00 0.00 0.00
-0.8: 0.02 0.00 0.00 0.00
-0.2: 0.04 0.00 0.00 0.00
0.0: 0.08 0.01 0.00 0.04
0.2: 0.19 0.02 0.00 0.11
0.4: 0.26 0.02 0.00 0.15
0.6: 0.23 0.02 0.00 0.13
0.8: 0.22 0.01 0.00 0.12
1.0: 0.51 0.03 0.01 0.31
1.2: 0.64 0.04 0.01 0.42
1.4: 0.56 0.04 0.01 0.38
1.6: 0.47 0.04 0.01 0.30
1.8: 0.75 0.07 0.01 0.49
2.0: 0.70 0.06 0.01 0.44
2.2: 0.63 0.06 0.01 0.39
2.4: 0.33 0.03 0.01 0.18
2.6: 0.26 0.02 0.01 0.11
2.8: 0.23 0.02 0.01 0.09
3.0: 0.18 0.02 0.01 0.08
3.2: 0.18 0.01 0.01 0.08
3.4: 0.41 0.04 0.01 0.20
3.6: 0.54 0.05 0.02 0.27
3.8: 0.59 0.07 0.03 0.24
4.0: 0.44 0.04 0.04 0.11
4.2: 0.46 0.04 0.05 0.11
4.4: 0.57 0.06 0.05 0.15
4.6: 0.54 0.06 0.06 0.13
4.8: 0.49 0.06 0.07 0.10

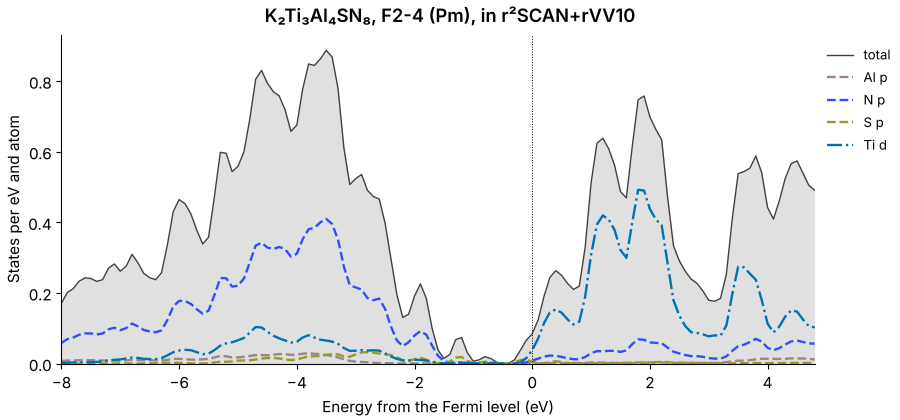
Density of states of F2-4, smeared by 0.1 eV. It is a metal. No bands along a path were calculated for this cell of 36 atoms.

F3-1, one ordering of polymorph F3, has 36 atoms in the cell that was calculated.
Its relaxation, from the learned potential's structure, with the volume in Å³/atom, the pressure in GPa, the largest force in eV/Å and the energy in meV/atom above the last step's:
13.742 +0.06 0.164 +0.18
13.757 0.00 0.021 0.00
Relaxed:
P1; a 3.140, b 5.267, c 29.989, α 91.2, β 93.0, γ 90.1
K 0.794 0.272 0.561
K 0.427 0.318 0.828
K 0.744 0.765 0.458
K 0.377 0.798 0.728
Ti 0.696 0.091 0.360
Ti 0.638 0.441 0.272
Ti 0.195 0.587 0.359
Ti 0.137 0.942 0.272
Ti 0.475 0.710 0.923
Ti 0.325 0.779 0.624
Al 0.601 0.078 0.177
Al 0.059 0.233 0.093
Al 0.518 0.059 0.010
Al 0.976 0.205 0.926
Al 0.846 0.292 0.666
Al 0.101 0.578 0.177
Al 0.559 0.733 0.093
Al 0.018 0.555 0.010
S 0.884 0.301 0.743
S 0.288 0.771 0.547
N 0.709 0.435 0.387
N 0.173 0.262 0.313
N 0.633 0.091 0.239
N 0.091 0.238 0.156
N 0.549 0.067 0.072
N 0.008 0.218 0.990
N 0.467 0.047 0.907
N 0.836 0.950 0.646
N 0.210 0.930 0.388
N 0.673 0.764 0.313
N 0.132 0.590 0.239
N 0.590 0.738 0.156
N 0.049 0.568 0.073
N 0.508 0.717 0.989
N 0.965 0.535 0.903
N 0.336 0.446 0.646
K has 5 or 7 S/N at 2.73–3.11 Å; Ti has 4 or 6 S/N at 1.85–2.31 Å; Al has 4 S/N at 1.86–2.30 Å.
By those neighbours, the K polyhedra share corners, edges and faces with one another and form sheets; the Ti polyhedra share corners and edges with one another and form chains and sheets; the Al polyhedra share corners with one another and form chains and sheets. All the bonds between cations and anions together form a three-dimensional network.

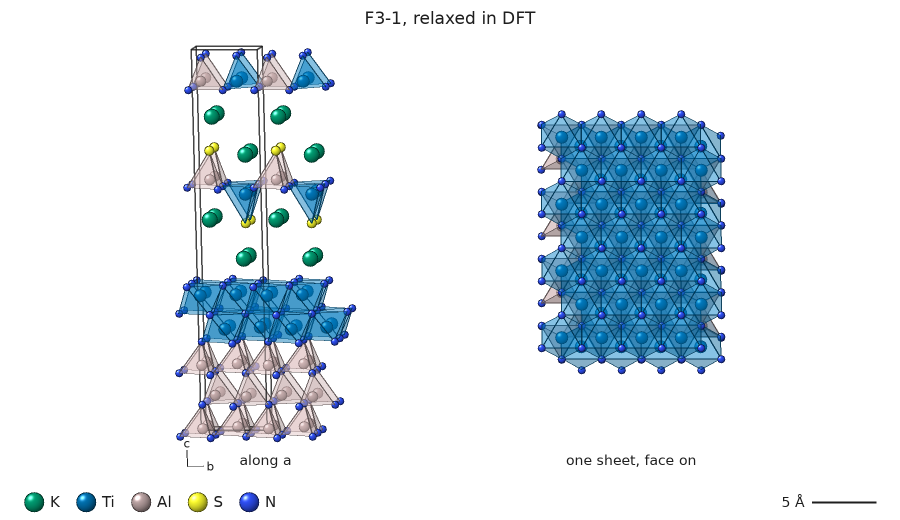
F3-1, relaxed in DFT, seen along a (left) and as one sheet, face on (right), with its conventional cell outlined. Polyhedra are drawn round Ti and Al, and the bonds of K are left out.

Volume 13.76 Å³/atom. Energy 0.0 meV/atom above DFT's lowest, where the learned potential had 0.0 above its own lowest of these.
On the final k-mesh, 11×6×1, the largest force is 0.022 eV/Å.
It is a metal, with 0.107 states per eV and atom at the Fermi level, whose weight in the atoms' spheres is 71% Ti d, 13% N p and 10% S p.
The relaxation and the bands in r²SCAN+rVV10 took 16624 s on 16 CPU cores (AMD EPYC).
The bands nearest the Fermi level, in eV from it:
Γ: -2.89 -2.87 -2.75 -2.28 -2.15 -1.59 -1.57 -0.06 0.09 0.14 0.16 0.22 0.39 0.82 0.94 0.95
X: -2.89 -2.87 -2.75 -2.28 -2.15 -1.59 -1.57 -0.06 0.09 0.14 0.16 0.22 0.39 0.82 0.94 0.95
Y: -3.13 -3.08 -2.83 -2.76 -2.72 -2.06 -2.01 -0.13 0.05 0.30 0.36 0.88 0.91 0.95 0.96 1.04
Z: -3.30 -3.27 -3.08 -2.93 -2.88 -2.62 -2.56 -2.52 -2.47 0.40 0.46 0.53 0.67 1.16 1.16 1.19
R_2: -3.12 -3.07 -2.86 -2.81 -2.79 -2.59 -2.54 -2.38 -2.22 -0.10 0.02 0.55 1.02 1.15 1.19 1.21
T_2: -3.12 -3.07 -2.86 -2.81 -2.79 -2.59 -2.54 -2.38 -2.22 -0.10 0.02 0.55 1.02 1.15 1.19 1.21
U_2: -3.30 -3.27 -3.08 -2.93 -2.88 -2.62 -2.56 -2.52 -2.47 0.40 0.46 0.53 0.67 1.16 1.16 1.19
V_2: -3.13 -3.08 -2.83 -2.76 -2.72 -2.06 -2.01 -0.13 0.05 0.30 0.36 0.88 0.91 0.95 0.96 1.04
0.2 of the way from Γ to X: -2.89 -2.87 -2.75 -2.28 -2.15 -1.59 -1.57 -0.06 0.09 0.14 0.16 0.22 0.39 0.82 0.94 0.95
0.4 of the way from Γ to X: -2.89 -2.87 -2.75 -2.28 -2.15 -1.59 -1.57 -0.06 0.09 0.14 0.16 0.22 0.39 0.82 0.94 0.95
0.6 of the way from Γ to X: -2.89 -2.87 -2.75 -2.28 -2.15 -1.59 -1.57 -0.06 0.09 0.14 0.16 0.22 0.39 0.82 0.94 0.95
0.8 of the way from Γ to X: -2.89 -2.87 -2.75 -2.28 -2.15 -1.59 -1.57 -0.06 0.09 0.14 0.16 0.22 0.39 0.82 0.94 0.95
0.2 of the way from Y to Γ: -3.15 -3.12 -2.92 -2.67 -2.58 -2.37 -1.76 -0.12 0.06 0.27 0.39 0.83 0.84 0.93 1.03 1.09
0.4 of the way from Y to Γ: -3.16 -2.95 -2.91 -2.65 -2.54 -2.29 -1.67 -0.10 0.09 0.20 0.45 0.68 0.74 0.93 0.99 1.00
0.6 of the way from Y to Γ: -3.06 -2.92 -2.80 -2.42 -2.31 -1.96 -1.79 -0.09 0.12 0.14 0.41 0.47 0.66 0.87 0.94 0.97
0.8 of the way from Y to Γ: -2.89 -2.89 -2.86 -2.32 -2.04 -1.81 -1.66 -0.07 0.10 0.15 0.23 0.29 0.49 0.84 0.94 0.95
0.2 of the way from Γ to Z: -3.00 -2.84 -2.67 -2.28 -2.19 -1.92 -1.80 -0.61 -0.49 0.25 0.26 0.36 0.58 0.71 0.95 1.01
0.4 of the way from Γ to Z: -3.02 -2.96 -2.93 -2.61 -2.42 -2.40 -1.79 -1.72 -1.68 0.28 0.48 0.50 0.77 0.81 1.01 1.11
0.6 of the way from Γ to Z: -3.24 -3.07 -3.04 -2.94 -2.87 -2.76 -2.57 -2.23 -1.99 0.26 0.36 0.67 0.72 0.94 1.03 1.14
0.8 of the way from Γ to Z: -3.28 -3.21 -3.10 -3.02 -2.78 -2.70 -2.53 -2.46 -2.39 0.33 0.36 0.62 0.65 0.93 1.04 1.11
0.2 of the way from R_2 to Γ: -3.11 -3.09 -2.94 -2.84 -2.75 -2.61 -2.53 -2.49 -2.31 -0.06 0.21 0.24 0.94 0.96 1.14 1.31
0.4 of the way from R_2 to Γ: -3.24 -3.02 -2.93 -2.79 -2.71 -2.66 -2.57 -2.42 -2.27 0.09 0.33 0.50 0.79 1.00 1.01 1.15
0.6 of the way from R_2 to Γ: -3.06 -3.02 -2.92 -2.67 -2.47 -2.39 -1.86 -1.76 -1.67 0.18 0.52 0.58 0.89 1.00 1.05 1.06
0.8 of the way from R_2 to Γ: -3.04 -2.87 -2.68 -2.33 -2.32 -1.91 -1.84 -0.61 -0.49 0.25 0.27 0.42 0.68 0.74 0.98 1.02
0.2 of the way from Γ to T_2: -3.04 -2.87 -2.68 -2.33 -2.32 -1.91 -1.84 -0.61 -0.49 0.25 0.27 0.42 0.68 0.74 0.98 1.02
0.4 of the way from Γ to T_2: -3.06 -3.02 -2.92 -2.67 -2.47 -2.39 -1.86 -1.76 -1.67 0.18 0.52 0.58 0.89 1.00 1.05 1.06
0.6 of the way from Γ to T_2: -3.24 -3.02 -2.93 -2.79 -2.71 -2.66 -2.57 -2.42 -2.27 0.09 0.33 0.50 0.79 1.00 1.01 1.15
0.8 of the way from Γ to T_2: -3.12 -3.09 -2.94 -2.84 -2.76 -2.61 -2.53 -2.49 -2.31 -0.06 0.21 0.24 0.94 0.96 1.14 1.31
0.2 of the way from U_2 to Γ: -3.28 -3.21 -3.10 -3.02 -2.78 -2.70 -2.53 -2.46 -2.39 0.33 0.36 0.62 0.65 0.93 1.04 1.11
0.4 of the way from U_2 to Γ: -3.24 -3.07 -3.04 -2.94 -2.87 -2.76 -2.57 -2.23 -1.99 0.26 0.36 0.67 0.72 0.94 1.03 1.14
0.6 of the way from U_2 to Γ: -3.02 -2.96 -2.93 -2.61 -2.42 -2.40 -1.79 -1.72 -1.68 0.28 0.48 0.50 0.77 0.81 1.01 1.11
0.8 of the way from U_2 to Γ: -3.00 -2.84 -2.67 -2.28 -2.19 -1.92 -1.80 -0.61 -0.49 0.25 0.26 0.36 0.58 0.71 0.95 1.01
0.2 of the way from Γ to V_2: -2.89 -2.89 -2.86 -2.32 -2.04 -1.81 -1.66 -0.07 0.10 0.15 0.23 0.29 0.49 0.84 0.94 0.95
0.4 of the way from Γ to V_2: -3.06 -2.92 -2.80 -2.42 -2.31 -1.96 -1.79 -0.09 0.12 0.14 0.41 0.47 0.66 0.87 0.94 0.97
0.6 of the way from Γ to V_2: -3.16 -2.95 -2.91 -2.65 -2.54 -2.29 -1.67 -0.10 0.09 0.20 0.45 0.68 0.74 0.93 0.99 1.00
0.8 of the way from Γ to V_2: -3.15 -3.13 -2.92 -2.67 -2.58 -2.37 -1.76 -0.12 0.06 0.27 0.39 0.83 0.84 0.93 1.03 1.09
The density of states per eV and atom, smeared by 0.1 eV, against the energy in eV from the Fermi level. An orbital's share counts only what lies in the atoms' spheres. Energies with no states are left out. Columns: total, N p, K d, Ti d.
-8.0: 0.21 0.07 0.00 0.00
-7.8: 0.23 0.08 0.00 0.00
-7.6: 0.22 0.08 0.00 0.00
-7.4: 0.21 0.08 0.00 0.00
-7.2: 0.26 0.10 0.00 0.01
-7.0: 0.28 0.10 0.00 0.01
-6.8: 0.31 0.12 0.00 0.02
-6.6: 0.28 0.10 0.00 0.02
-6.4: 0.29 0.11 0.00 0.02
-6.2: 0.36 0.14 0.00 0.02
-6.0: 0.38 0.15 0.00 0.03
-5.8: 0.42 0.17 0.00 0.04
-5.6: 0.38 0.16 0.00 0.03
-5.4: 0.54 0.23 0.00 0.04
-5.2: 0.53 0.22 0.00 0.05
-5.0: 0.53 0.23 0.00 0.06
-4.8: 0.77 0.33 0.00 0.10
-4.6: 0.86 0.37 0.00 0.11
-4.4: 0.80 0.36 0.00 0.08
-4.2: 0.72 0.33 0.00 0.07
-4.0: 0.76 0.35 0.00 0.07
-3.8: 0.86 0.37 0.00 0.07
-3.6: 0.93 0.41 0.00 0.08
-3.4: 0.73 0.31 0.00 0.06
-3.2: 0.57 0.22 0.00 0.04
-3.0: 0.53 0.20 0.01 0.03
-2.8: 0.37 0.15 0.00 0.03
-2.6: 0.42 0.17 0.00 0.03
-2.4: 0.32 0.12 0.00 0.02
-2.2: 0.15 0.06 0.00 0.01
-2.0: 0.09 0.05 0.00 0.01
-1.8: 0.08 0.05 0.00 0.01
-1.6: 0.08 0.02 0.00 0.00
-1.4: 0.05 0.00 0.00 0.00
-0.6: 0.04 0.00 0.00 0.00
-0.4: 0.05 0.00 0.00 0.00
-0.2: 0.02 0.00 0.00 0.01
0.0: 0.09 0.01 0.00 0.04
0.2: 0.25 0.02 0.00 0.14
0.4: 0.33 0.03 0.00 0.19
0.6: 0.22 0.01 0.00 0.13
0.8: 0.31 0.02 0.00 0.17
1.0: 0.54 0.03 0.01 0.34
1.2: 0.55 0.03 0.01 0.36
1.4: 0.52 0.04 0.01 0.35
1.6: 0.60 0.05 0.01 0.38
1.8: 0.78 0.07 0.01 0.51
2.0: 0.56 0.05 0.01 0.35
2.2: 0.55 0.05 0.01 0.34
2.4: 0.37 0.04 0.01 0.20
2.6: 0.26 0.03 0.01 0.12
2.8: 0.16 0.01 0.01 0.06
3.0: 0.27 0.02 0.01 0.12
3.2: 0.22 0.02 0.01 0.09
3.4: 0.41 0.04 0.01 0.18
3.6: 0.62 0.06 0.03 0.27
3.8: 0.63 0.08 0.03 0.23
4.0: 0.42 0.05 0.04 0.10
4.2: 0.43 0.05 0.04 0.10
4.4: 0.56 0.06 0.05 0.14
4.6: 0.49 0.06 0.06 0.12
4.8: 0.51 0.07 0.06 0.13
5.0: 0.50 0.06 0.07 0.12
5.2: 0.54 0.07 0.09 0.12
5.4: 0.50 0.06 0.10 0.09
5.6: 0.44 0.04 0.09 0.05
5.8: 0.38 0.03 0.09 0.03
6.0: 0.40 0.04 0.09 0.03
6.2: 0.36 0.03 0.09 0.02
6.4: 0.37 0.03 0.09 0.02
6.6: 0.34 0.03 0.09 0.02
6.8: 0.44 0.04 0.11 0.01
7.0: 0.44 0.04 0.12 0.01
7.2: 0.48 0.04 0.14 0.02
7.4: 0.47 0.04 0.13 0.02
7.6: 0.51 0.04 0.15 0.01
7.8: 0.55 0.05 0.15 0.01
8.0: 0.58 0.06 0.17 0.02
8.2: 0.52 0.05 0.17 0.01
8.4: 0.41 0.04 0.13 0.01
8.6: 0.41 0.03 0.14 0.01
8.8: 0.43 0.03 0.15 0.01
9.0: 0.51 0.04 0.15 0.01
9.2: 0.49 0.04 0.13 0.01

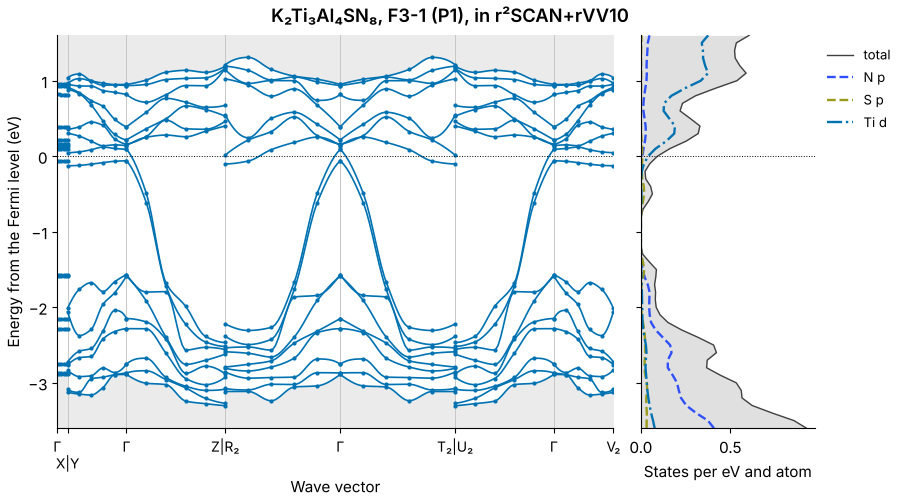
Bands and density of states of F3-1, in its cell of 36 atoms. It is a metal. Dots are calculated levels and lines join them in order of energy; only 16 bands round the Fermi level were kept, and any others lie in the grey areas.

F3-4, an ordering of polymorph F3, has 36 atoms in the cell that was calculated.
Its relaxation, from the learned potential's structure, with the volume in Å³/atom, the pressure in GPa, the largest force in eV/Å and the energy in meV/atom above the last step's:
13.741 +0.06 0.197 +0.25
13.759 0.00 0.019 0.00
Relaxed:
P1; a 3.140, b 5.264, c 30.028, α 92.3, β 93.0, γ 90.0
K 0.230 0.700 0.441
K 0.597 0.645 0.172
K 0.283 0.213 0.542
K 0.646 0.169 0.273
Ti 0.333 0.897 0.639
Ti 0.378 0.556 0.728
Ti 0.051 0.827 0.075
Ti 0.176 0.684 0.335
Ti 0.834 0.401 0.641
Ti 0.877 0.055 0.727
Al 0.425 0.930 0.823
Al 0.967 0.783 0.906
Al 0.508 0.971 0.990
Al 0.925 0.430 0.823
Al 0.467 0.284 0.906
Al 0.009 0.465 0.990
Al 0.551 0.328 0.075
Al 0.698 0.185 0.377
S 0.138 0.665 0.257
S 0.736 0.202 0.453
N 0.320 0.551 0.613
N 0.856 0.731 0.687
N 0.394 0.910 0.761
N 0.936 0.772 0.844
N 0.477 0.951 0.927
N 0.019 0.810 0.010
N 0.561 0.996 0.095
N 0.187 0.024 0.356
N 0.819 0.055 0.612
N 0.357 0.229 0.687
N 0.894 0.411 0.761
N 0.436 0.272 0.844
N 0.977 0.450 0.927
N 0.519 0.310 0.011
N 0.061 0.494 0.094
N 0.687 0.519 0.356
K has 5 or 7 S/N at 2.72–3.13 Å; Ti has 4 or 6 S/N at 1.86–2.33 Å; Al has 4 S/N at 1.87–2.27 Å.
By those neighbours, the K polyhedra share corners, edges and faces with one another and form sheets; the Ti polyhedra share corners and edges with one another and form chains and sheets; the Al polyhedra share corners with one another and form chains and sheets. All the bonds between cations and anions together form a three-dimensional network.

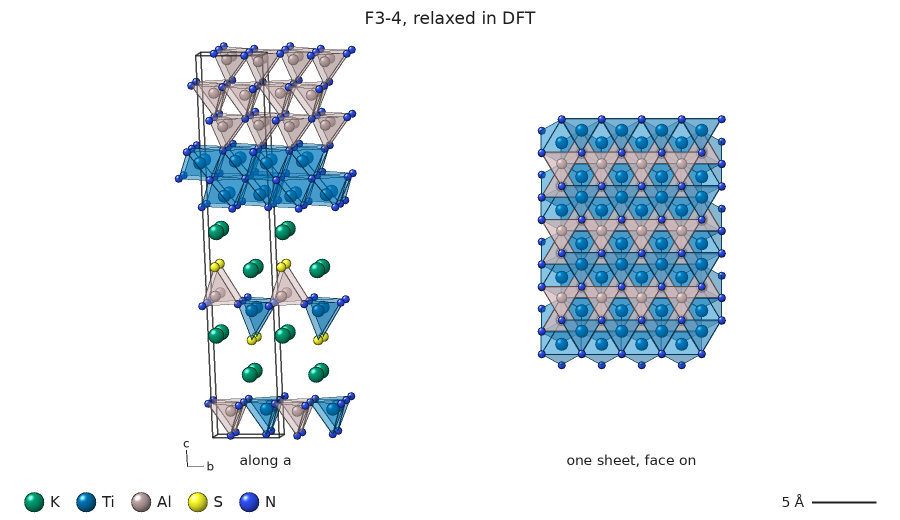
F3-4, relaxed in DFT, seen along a (left) and as one sheet, face on (right), with its conventional cell outlined. Polyhedra are drawn round Ti and Al, and the bonds of K are left out.

Volume 13.76 Å³/atom. Energy +1.6 meV/atom above DFT's lowest, where the learned potential had +1.5 above its own lowest of these.
On the final k-mesh, 11×6×1, the largest force is 0.060 eV/Å.
It is a metal, with 0.098 states per eV and atom at the Fermi level, whose weight in the atoms' spheres is 72% Ti d, 14% N p and 7% S p.
The relaxation and the bands in r²SCAN+rVV10 took 10905 s on 16 CPU cores (Intel(R) Xeon(R) Processor).
The density of states per eV and atom, smeared by 0.1 eV, against the energy in eV from the Fermi level. An orbital's share counts only what lies in the atoms' spheres. Energies with no states are left out. Columns: total, N p, K d, Ti d.
-8.0: 0.21 0.07 0.00 0.00
-7.8: 0.24 0.08 0.00 0.00
-7.6: 0.22 0.08 0.00 0.00
-7.4: 0.22 0.08 0.00 0.01
-7.2: 0.26 0.09 0.00 0.01
-7.0: 0.28 0.10 0.00 0.01
-6.8: 0.31 0.11 0.00 0.02
-6.6: 0.28 0.10 0.00 0.02
-6.4: 0.28 0.10 0.00 0.02
-6.2: 0.36 0.14 0.00 0.02
-6.0: 0.40 0.16 0.00 0.03
-5.8: 0.41 0.17 0.00 0.04
-5.6: 0.40 0.17 0.00 0.03
-5.4: 0.53 0.22 0.00 0.04
-5.2: 0.52 0.22 0.00 0.05
-5.0: 0.55 0.23 0.00 0.06
-4.8: 0.78 0.33 0.00 0.10
-4.6: 0.86 0.37 0.00 0.11
-4.4: 0.79 0.35 0.00 0.08
-4.2: 0.75 0.32 0.00 0.07
-4.0: 0.76 0.34 0.00 0.07
-3.8: 0.88 0.39 0.00 0.08
-3.6: 0.94 0.42 0.00 0.08
-3.4: 0.69 0.29 0.00 0.05
-3.2: 0.52 0.22 0.00 0.04
-3.0: 0.50 0.20 0.00 0.03
-2.8: 0.38 0.15 0.00 0.03
-2.6: 0.43 0.18 0.00 0.03
-2.4: 0.35 0.13 0.01 0.02
-2.2: 0.14 0.05 0.00 0.01
-2.0: 0.09 0.05 0.00 0.01
-1.8: 0.09 0.05 0.00 0.01
-1.6: 0.07 0.02 0.00 0.00
-1.4: 0.03 0.00 0.00 0.00
-1.2: 0.02 0.00 0.00 0.00
-0.8: 0.02 0.00 0.00 0.00
-0.6: 0.03 0.00 0.00 0.00
-0.4: 0.02 0.00 0.00 0.00
-0.2: 0.06 0.00 0.00 0.01
0.0: 0.07 0.01 0.00 0.04
0.2: 0.24 0.02 0.00 0.13
0.4: 0.35 0.03 0.00 0.20
0.6: 0.22 0.01 0.00 0.12
0.8: 0.30 0.02 0.00 0.17
1.0: 0.53 0.03 0.01 0.34
1.2: 0.52 0.03 0.01 0.35
1.4: 0.61 0.04 0.01 0.40
1.6: 0.59 0.05 0.01 0.37
1.8: 0.74 0.07 0.01 0.48
2.0: 0.54 0.05 0.01 0.34
2.2: 0.56 0.05 0.01 0.34
2.4: 0.37 0.04 0.01 0.19
2.6: 0.26 0.03 0.01 0.11
2.8: 0.22 0.02 0.01 0.08
3.0: 0.22 0.02 0.01 0.10
3.2: 0.24 0.02 0.01 0.09
3.4: 0.40 0.04 0.01 0.18
3.6: 0.58 0.06 0.02 0.26
3.8: 0.60 0.07 0.03 0.23
4.0: 0.39 0.04 0.03 0.10
4.2: 0.48 0.05 0.05 0.11
4.4: 0.57 0.06 0.06 0.14
4.6: 0.52 0.06 0.06 0.12
4.8: 0.51 0.06 0.07 0.12

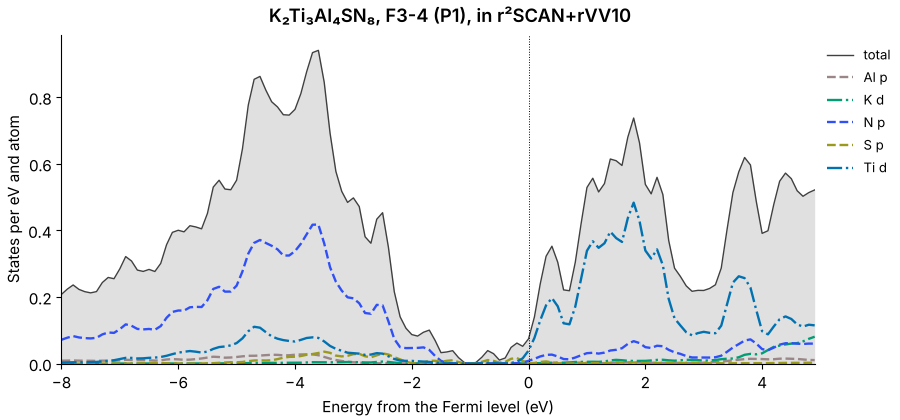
Density of states of F3-4, smeared by 0.1 eV. It is a metal. No bands along a path were calculated for this cell of 36 atoms.

F3-6, an ordering of polymorph F3, has 36 atoms in the cell that was calculated.
Relaxed:
P1; a 3.151, b 5.291, c 29.841, α 91.9, β 93.0, γ 90.1
K 0.797 0.289 0.560
K 0.431 0.331 0.832
K 0.747 0.776 0.459
K 0.380 0.813 0.729
Ti 0.696 0.095 0.361
Ti 0.636 0.442 0.272
Ti 0.849 0.301 0.666
Ti 0.198 0.591 0.359
Ti 0.142 0.943 0.272
Ti 0.016 0.538 0.004
Al 0.602 0.071 0.176
Al 0.061 0.220 0.093
Al 0.519 0.044 0.010
Al 0.976 0.180 0.923
Al 0.102 0.571 0.176
Al 0.561 0.722 0.092
Al 0.475 0.695 0.921
Al 0.328 0.802 0.624
S 0.887 0.317 0.744
S 0.290 0.787 0.548
N 0.710 0.441 0.387
N 0.175 0.264 0.313
N 0.632 0.088 0.239
N 0.092 0.231 0.156
N 0.550 0.055 0.072
N 0.010 0.189 0.990
N 0.468 0.026 0.907
N 0.839 0.962 0.645
N 0.210 0.937 0.388
N 0.670 0.766 0.313
N 0.133 0.587 0.239
N 0.592 0.730 0.155
N 0.049 0.553 0.071
N 0.509 0.711 0.989
N 0.970 0.521 0.912
N 0.339 0.467 0.645
K has 5 or 7 S/N at 2.74–3.13 Å; Ti has 4 or 6 S/N at 1.88–2.33 Å; Al has 4 S/N at 1.81–2.28 Å.
By those neighbours, the K polyhedra share corners, edges and faces with one another and form sheets; the Ti polyhedra share corners and edges with one another and form chains and sheets; the Al polyhedra share corners with one another and form chains and sheets. All the bonds between cations and anions together form a three-dimensional network.
Volume 13.79 Å³/atom. Energy +25.2 meV/atom above DFT's lowest, where the learned potential had +27.6 above its own lowest of these.
On the final k-mesh, 11×6×1, the largest force is 0.059 eV/Å.
It is a metal, with 0.134 states per eV and atom at the Fermi level, whose weight in the atoms' spheres is 72% Ti d, 13% N p and 8% S p.
The relaxation and the bands in r²SCAN+rVV10 took 28520 s on 16 CPU cores (AMD EPYC).

S251, an ordered state, has 36 atoms in the cell that was calculated.
Relaxed:
Cm; a 10.442, b 5.978, c 16.031, α 90.0, β 95.6, γ 90.0
K 2a 0.085 0.500 0.581
K 2a 0.289 0.000 0.822
K 2a 0.456 0.500 0.816
K 2a 0.251 0.000 0.569
Ti 4b 0.117 0.749 0.201
Ti 2a 0.003 0.000 0.024
Ti 2a 0.489 0.000 0.043
Ti 4b 0.252 0.244 0.039
Al 4b 0.302 0.759 0.369
Al 2a 0.058 0.500 0.386
Al 2a 0.363 0.500 0.195
Al 2a 0.404 0.500 0.482
Al 2a 0.140 0.500 0.910
Al 2a 0.061 0.000 0.370
Al 2a 0.371 0.000 0.205
S 2a 0.118 0.500 0.774
S 2a 0.424 0.500 0.619
N 2a 0.041 0.500 0.264
N 2a 0.324 0.000 0.981
N 2a 0.238 0.500 0.419
N 2a 0.177 0.500 0.117
N 4b 0.071 0.258 0.968
N 4b 0.289 0.751 0.252
N 4b 0.424 0.750 0.114
N 4b 0.474 0.263 0.420
N 2a 0.035 0.000 0.254
N 2a 0.309 0.500 0.968
N 2a 0.227 0.000 0.408
N 2a 0.166 0.000 0.109
K has 1 or 7 S/N at 2.55–3.54 Å (uncounted ones from 3.52); Ti has 5 or 6 N at 1.90–2.29 Å (uncounted ones from 2.33); Al has 4 to 6 S/N at 1.78–2.20 Å; Ti–Ti contacts of 2.86–3.01 Å.
By those neighbours, the K polyhedra share corners and edges with one another and form isolated groups and sheets; the Ti polyhedra share corners and edges with one another and form sheets; the Al polyhedra share corners and edges with one another and form isolated groups and sheets. All the bonds between cations and anions together form a three-dimensional network.
Volume 13.83 Å³/atom. Energy +40.1 meV/atom above DFT's lowest, where the learned potential had +39.1 above its own lowest of these.
On the final k-mesh, 5×5×2, the largest force is 0.033 eV/Å.
The gap is 1.33 eV, and direct to within rounding.
The valence top lies at k = (0.000, 0.000, 0.500) in the calculated cell's axes, and is 88% N p and 7% Ti d. Its inverse masses along x, y and z are 3.64, 0.38 and 0.00 per electron mass.
The conduction bottom lies at k = (0.000, 0.000, 0.000) in the calculated cell's axes, and is 76% Ti d and 17% N p. Its inverse masses along x, y and z are 0.85, 1.44 and 0.00 per electron mass.
The relaxation and the bands in r²SCAN+rVV10 took 2104 s on 16 CPU cores (AMD EPYC).
In our DFT code, on that code's own k-mesh, r²SCAN without rVV10 gives a gap of 1.33 eV and the hybrid with 17.0% exact exchange 2.42 eV. That share is 1/ε∞, with ε∞ = 5.87 from r²SCAN's linear response for this state. Adding the shift gives 2.42 eV.


S37, an ordered state, has 36 atoms in the cell that was calculated.
Its relaxation, from the learned potential's structure, with the volume in Å³/atom, the pressure in GPa, the largest force in eV/Å and the energy in meV/atom above the last step's:
13.880 +0.07 0.175 +0.14
14.130 -1.13 0.161 +1.03
13.896 +0.01 0.029 0.00
Relaxed:
P1; a 3.127, b 5.254, c 30.458, α 88.2, β 90.0, γ 90.0
K 0.952 0.792 0.908
K 0.448 0.035 0.610
K 0.951 0.276 0.991
K 0.952 0.323 0.815
Ti 0.949 0.923 0.087
Ti 0.945 0.548 0.174
Ti 0.444 0.672 0.517
Ti 0.449 0.427 0.088
Ti 0.444 0.048 0.173
Ti 0.451 0.337 0.712
Al 0.946 0.882 0.267
Al 0.445 0.701 0.349
Al 0.944 0.853 0.431
Al 0.951 0.775 0.730
Al 0.446 0.382 0.267
Al 0.945 0.202 0.349
Al 0.444 0.350 0.432
Al 0.944 0.178 0.513
S 0.951 0.559 0.660
S 0.452 0.293 0.901
N 0.949 0.588 0.060
N 0.449 0.739 0.133
N 0.947 0.888 0.206
N 0.446 0.715 0.288
N 0.945 0.860 0.370
N 0.444 0.686 0.452
N 0.944 0.843 0.536
N 0.951 0.123 0.725
N 0.449 0.092 0.059
N 0.949 0.238 0.133
N 0.447 0.389 0.206
N 0.946 0.215 0.288
N 0.445 0.361 0.370
N 0.944 0.185 0.451
N 0.444 0.329 0.532
N 0.451 0.612 0.751
K has 4 to 7 S/N at 2.70–3.55 Å; Ti has 4 to 6 S/N at 1.84–2.49 Å; Al has 4 S/N at 1.83–2.46 Å; Ti–Ti contacts of 3.04 Å.
By those neighbours, the K polyhedra share corners, edges and faces with one another and form sheets; the Ti polyhedra share corners and edges with one another and form chains and sheets; the Al polyhedra share corners with one another and form chains and sheets. All the bonds between cations and anions together form a three-dimensional network.

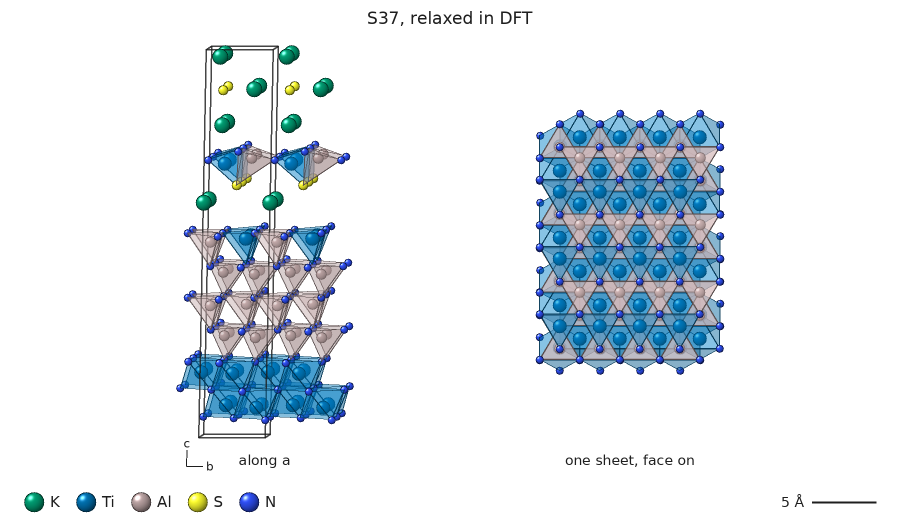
S37, relaxed in DFT, seen along a (left) and as one sheet, face on (right), with its conventional cell outlined. Polyhedra are drawn round Ti and Al, and the bonds of K are left out.

Volume 13.90 Å³/atom. Energy +19.9 meV/atom above DFT's lowest, where the learned potential had +19.5 above its own lowest of these.
On the final k-mesh, 11×6×1, the largest force is 0.042 eV/Å.
It is a metal, with 0.150 states per eV and atom at the Fermi level, whose weight in the atoms' spheres is 70% Ti d, 11% N p, 9% S p and 4% K s.
The relaxation and the bands in r²SCAN+rVV10 took 17520 s on 16 CPU cores (Intel(R) Xeon(R) Processor @ 2.80GHz), not counting earlier runs of it.
The density of states per eV and atom, smeared by 0.1 eV, against the energy in eV from the Fermi level. An orbital's share counts only what lies in the atoms' spheres. Energies with no states are left out. Columns: total, N p, K d, Ti d.
-8.0: 0.17 0.05 0.00 0.00
-7.8: 0.19 0.06 0.00 0.00
-7.6: 0.24 0.08 0.00 0.00
-7.4: 0.32 0.11 0.00 0.01
-7.2: 0.38 0.13 0.00 0.01
-7.0: 0.34 0.12 0.00 0.01
-6.8: 0.26 0.09 0.00 0.01
-6.6: 0.26 0.09 0.00 0.02
-6.4: 0.32 0.10 0.00 0.02
-6.2: 0.33 0.11 0.00 0.02
-6.0: 0.43 0.16 0.00 0.04
-5.8: 0.53 0.20 0.00 0.04
-5.6: 0.41 0.15 0.00 0.03
-5.4: 0.46 0.17 0.00 0.04
-5.2: 0.67 0.27 0.00 0.07
-5.0: 0.66 0.27 0.00 0.08
-4.8: 0.63 0.26 0.00 0.09
-4.6: 0.71 0.31 0.00 0.09
-4.4: 0.70 0.32 0.00 0.07
-4.2: 0.70 0.32 0.00 0.07
-4.0: 0.68 0.31 0.00 0.07
-3.8: 0.82 0.37 0.00 0.08
-3.6: 0.81 0.37 0.00 0.06
-3.4: 0.80 0.38 0.00 0.05
-3.2: 0.74 0.34 0.00 0.04
-3.0: 0.74 0.32 0.01 0.04
-2.8: 0.47 0.19 0.01 0.02
-2.6: 0.41 0.16 0.01 0.03
-2.4: 0.28 0.09 0.00 0.02
-2.2: 0.12 0.04 0.00 0.01
-2.0: 0.09 0.05 0.00 0.01
-1.8: 0.10 0.05 0.00 0.01
-1.6: 0.04 0.02 0.00 0.00
-1.4: 0.01 0.00 0.00 0.00
-1.2: 0.04 0.00 0.00 0.00
-0.2: 0.02 0.00 0.00 0.00
0.0: 0.14 0.01 0.00 0.05
0.2: 0.34 0.03 0.00 0.20
0.4: 0.40 0.03 0.00 0.23
0.6: 0.34 0.02 0.00 0.18
0.8: 0.29 0.02 0.00 0.16
1.0: 0.58 0.03 0.01 0.35
1.2: 0.63 0.04 0.01 0.40
1.4: 0.60 0.04 0.01 0.39
1.6: 0.45 0.04 0.00 0.29
1.8: 0.57 0.05 0.01 0.40
2.0: 0.53 0.05 0.01 0.34
2.2: 0.60 0.06 0.01 0.35
2.4: 0.37 0.04 0.01 0.19
2.6: 0.24 0.02 0.01 0.10
2.8: 0.25 0.02 0.01 0.10
3.0: 0.26 0.02 0.02 0.10
3.2: 0.22 0.02 0.02 0.09
3.4: 0.38 0.03 0.03 0.15
3.6: 0.65 0.06 0.05 0.27
3.8: 0.59 0.07 0.05 0.23
4.0: 0.47 0.05 0.05 0.11
4.2: 0.47 0.04 0.06 0.09
4.4: 0.54 0.05 0.06 0.14
4.6: 0.55 0.06 0.07 0.12
4.8: 0.56 0.06 0.08 0.11

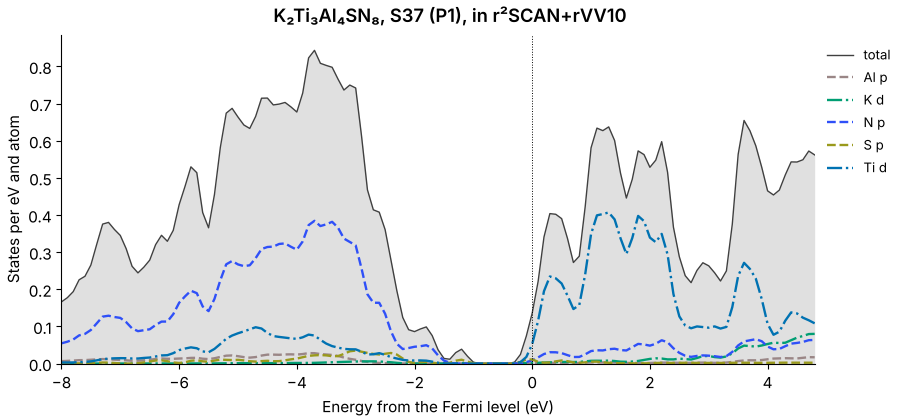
Density of states of S37, smeared by 0.1 eV. It is a metal. No bands along a path were calculated for this cell of 36 atoms.
